# Raman spectrum: NiH2BrN, polymorph S53

The nominal charges in NiH2BrN are Ni +2, H +1, Br -1 and N -3.

## The Raman tensors

A vibration scatters light if it changes the polarisability. The modes are from r²SCAN+rVV10 with a Hubbard U of 4.32 eV on Ni. Each allowed mode was frozen in, by 0.03 Å for the atom that moves most and in both senses, and ε∞ was calculated for both in HSE06, in our DFT code, on a mesh of 3×3×3 k-points. The slope of the polarisability is V/4π times that of ε∞, and was averaged over the symmetry. This took the place of third-order perturbation theory, which was used only without spin.

The log of the vibrations tells of the spins and the U.

Our DFT code returned these values of ε∞, as xx, yy, zz, yz, xz and xy, with the normal coordinate Q in Å √amu:

| cm⁻¹ | Symmetry | Q | At +Q | At −Q |
| --- | --- | --- | --- | --- |
| 54.4 | Eg | 0.5371 | 3.880791 3.881293 3.844755 -0.001235 0.000062 0.000001 | 3.880792 3.881293 3.844755 0.001235 -0.000062 0.000001 |
| 54.4 | Eg | 0.5371 | 3.881293 3.880791 3.844755 0.000062 0.001235 -0.000001 | 3.881293 3.880791 3.844755 -0.000062 -0.001235 -0.000001 |
| 69.5 | B1g | 0.4714 | 3.886251 3.874126 3.844021 0.000000 0.000000 0.000000 | 3.874126 3.886251 3.844021 0.000000 0.000000 0.000000 |
| 81.5 | Eg | 0.4799 | 3.880247 3.880426 3.844081 -0.003131 0.003597 0.000179 | 3.880247 3.880426 3.844081 0.003130 -0.003596 0.000179 |
| 81.5 | Eg | 0.4799 | 3.880426 3.880247 3.844081 -0.003597 -0.003131 -0.000178 | 3.880426 3.880247 3.844081 0.003597 0.003131 -0.000178 |
| 106.7 | Eg | 0.4653 | 3.880957 3.880317 3.844220 -0.013328 -0.001927 0.000056 | 3.880957 3.880317 3.844220 0.013328 0.001927 0.000056 |
| 106.7 | Eg | 0.4653 | 3.880317 3.880957 3.844220 -0.001927 0.013328 -0.000056 | 3.880317 3.880957 3.844220 0.001927 -0.013328 -0.000056 |
| 124.8 | B1g | 0.3887 | 3.883811 3.877372 3.844374 0.000000 0.000000 0.000000 | 3.877372 3.883811 3.844374 0.000000 0.000000 0.000000 |
| 128.7 | A1g | 0.3858 | 3.877803 3.877803 3.825729 0.000000 0.000000 0.000000 | 3.883858 3.883858 3.864307 0.000000 0.000000 0.000000 |
| 153.9 | B2g | 0.4110 | 3.881372 3.881372 3.845005 0.000000 0.000000 0.011605 | 3.881372 3.881372 3.845005 0.000000 0.000000 -0.011605 |
| 195.5 | A1g | 0.4682 | 3.887649 3.887649 3.857491 0.000000 0.000000 0.000000 | 3.876049 3.876049 3.832779 0.000000 0.000000 0.000000 |
| 231.0 | Eg | 0.1157 | 3.880797 3.880791 3.844681 0.001391 -0.002950 -0.000016 | 3.880797 3.880791 3.844681 -0.001391 0.002950 -0.000016 |
| 231.0 | Eg | 0.1157 | 3.880791 3.880797 3.844681 0.002950 0.001391 0.000016 | 3.880791 3.880797 3.844681 -0.002952 -0.001391 0.000016 |
| 490.8 | B1g | 0.2069 | 3.877009 3.886579 3.844980 0.000000 0.000000 0.000000 | 3.886579 3.877009 3.844980 0.000000 0.000000 0.000000 |
| 499.7 | A1g | 0.2400 | 3.901298 3.901298 3.855444 0.000000 0.000000 0.000000 | 3.862943 3.862943 3.835670 0.000000 0.000000 0.000000 |
| 554.2 | B2g | 0.2932 | 3.882875 3.882875 3.846088 0.000000 0.000000 -0.008836 | 3.882875 3.882875 3.846088 0.000000 0.000000 0.008836 |
| 599.3 | Eg | 0.0702 | 3.881054 3.881049 3.845017 -0.001857 0.001671 -0.000164 | 3.881053 3.881050 3.845017 0.001857 -0.001671 -0.000164 |
| 599.3 | Eg | 0.0702 | 3.881055 3.881060 3.845022 0.001671 0.001857 0.000164 | 3.881054 3.881058 3.845021 -0.001672 -0.001858 0.000164 |
| 802.7 | Eg | 0.0609 | 3.881118 3.881109 3.844852 0.000262 -0.000305 0.000012 | 3.881119 3.881108 3.844852 -0.000261 0.000305 0.000012 |
| 802.7 | Eg | 0.0609 | 3.881113 3.881122 3.844856 -0.000305 -0.000262 -0.000012 | 3.881115 3.881123 3.844857 0.000305 0.000261 -0.000012 |
| 898.8 | B1g | 0.0936 | 3.871342 3.892490 3.845467 0.000000 0.000000 0.000000 | 3.892490 3.871342 3.845466 0.000000 0.000000 0.000000 |
| 1599.7 | B2g | 0.0884 | 3.881907 3.881907 3.845800 0.000000 0.000000 -0.009607 | 3.881907 3.881907 3.845800 0.000000 0.000000 0.009607 |
| 1613.5 | A1g | 0.0882 | 3.882016 3.882016 3.835662 0.000000 0.000000 0.000000 | 3.881837 3.881837 3.856033 0.000000 0.000000 0.000000 |
| 3454.9 | B2g | 0.0872 | 3.882468 3.882468 3.847289 0.000000 0.000000 -0.027668 | 3.882468 3.882468 3.847289 0.000000 0.000000 0.027668 |
| 3456.9 | A1g | 0.0872 | 3.838644 3.838644 3.794403 0.000000 0.000000 0.000000 | 3.926428 3.926428 3.899959 0.000000 0.000000 0.000000 |
| 3518.8 | Eg | 0.0634 | 3.881564 3.881547 3.845484 -0.022305 0.016866 -0.000878 | 3.881565 3.881547 3.845484 0.022305 -0.016866 -0.000878 |
| 3518.8 | Eg | 0.0634 | 3.881547 3.881565 3.845484 -0.016866 -0.022305 0.000878 | 3.881547 3.881564 3.845484 0.016866 0.022305 0.000878 |

So the Raman tensors, in Å²/√amu, are as follows, with one for each partner of a degenerate mode.

| cm⁻¹ | Symmetry | xx | yy | zz | yz | xz | xy |
| --- | --- | --- | --- | --- | --- | --- | --- |
| 54.4 | Eg | 0.000 | 0.000 | 0.000 | -0.047 | 0.002 | 0.000 |
| 54.4 | Eg | 0.000 | 0.000 | 0.000 | 0.002 | 0.047 | 0.000 |
| 69.5 | B1g | 0.261 | -0.261 | 0.000 | 0.000 | 0.000 | 0.000 |
| 81.5 | Eg | 0.000 | 0.000 | 0.000 | -0.132 | 0.152 | 0.000 |
| 81.5 | Eg | 0.000 | 0.000 | 0.000 | -0.152 | -0.132 | 0.000 |
| 106.7 | Eg | 0.000 | 0.000 | 0.000 | -0.582 | -0.084 | 0.000 |
| 106.7 | Eg | 0.000 | 0.000 | 0.000 | -0.084 | 0.582 | 0.000 |
| 124.8 | B1g | 0.168 | -0.168 | 0.000 | 0.000 | 0.000 | 0.000 |
| 128.7 | A1g | -0.160 | -0.160 | -1.016 | 0.000 | 0.000 | 0.000 |
| 153.9 | B2g | 0.000 | 0.000 | 0.000 | 0.000 | 0.000 | 0.574 |
| 195.5 | A1g | 0.252 | 0.252 | 0.537 | 0.000 | 0.000 | 0.000 |
| 231.0 | Eg | 0.000 | 0.000 | 0.000 | 0.245 | -0.519 | 0.000 |
| 231.0 | Eg | 0.000 | 0.000 | 0.000 | 0.519 | 0.245 | 0.000 |
| 490.8 | B1g | -0.470 | 0.470 | 0.000 | 0.000 | 0.000 | 0.000 |
| 499.7 | A1g | 1.625 | 1.625 | 0.838 | 0.000 | 0.000 | 0.000 |
| 554.2 | B2g | 0.000 | 0.000 | 0.000 | 0.000 | 0.000 | -0.613 |
| 599.3 | Eg | 0.000 | 0.000 | 0.000 | -0.538 | 0.484 | 0.000 |
| 599.3 | Eg | 0.000 | 0.000 | 0.000 | 0.484 | 0.538 | 0.000 |
| 802.7 | Eg | 0.000 | 0.000 | 0.000 | 0.088 | -0.102 | 0.000 |
| 802.7 | Eg | 0.000 | 0.000 | 0.000 | -0.102 | -0.088 | 0.000 |
| 898.8 | B1g | -2.297 | 2.297 | 0.000 | 0.000 | 0.000 | 0.000 |
| 1599.7 | B2g | 0.000 | 0.000 | 0.000 | 0.000 | 0.000 | -2.210 |
| 1613.5 | A1g | 0.021 | 0.021 | -2.347 | 0.000 | 0.000 | 0.000 |
| 3454.9 | B2g | 0.000 | 0.000 | 0.000 | 0.000 | 0.000 | -6.454 |
| 3456.9 | A1g | -10.238 | -10.238 | -12.310 | 0.000 | 0.000 | 0.000 |
| 3518.8 | Eg | 0.000 | 0.000 | 0.000 | -7.150 | 5.405 | 0.000 |
| 3518.8 | Eg | 0.000 | 0.000 | 0.000 | -5.405 | -7.150 | 0.000 |

## The lines of a powder

A powder sees only a tensor's mean a and its anisotropy γ, summed in squares over any partners. The activity, here for each primitive cell, is 45a² + 7γ², and the depolarisation ratio is 3γ²/(45a² + 4γ²), which is 0.75 unless the mode keeps the whole symmetry. For the strongest line, at 3457 cm⁻¹ (A1g), a² = 119.4333 and γ² = 4.2958 Å⁴/amu, so 45a² + 7γ² = 5404.57. A line's area is the activity times (ν₀ − ν)⁴ (n + 1)/ν, where ν₀ is the laser's 18,797 cm⁻¹ and n is the mode's occupation, here 0.000 at 300 K. As the share of the light that is sent straight back, this line's is 198 × 10⁻⁹ per cm and steradian.

| cm⁻¹ | Symmetry | a² | γ² | Activity (Å⁴/amu) | Depolarisation | Area (strongest = 100) | Kinetic energy and motion |
| --- | --- | --- | --- | --- | --- | --- | --- |
| 54.4 | Eg | 0 | 0.0133 | 0.0932 | 0.75 | 1.1 | Br 51%, Ni 37% |
| 69.5 | B1g | 0 | 0.205 | 1.44 | 0.75 | 10.3 | Ni 95% |
| 81.5 | Eg | 0 | 0.244 | 1.71 | 0.75 | 9.2 | Br 68%, Ni 32% |
| 106.7 | Eg | 0 | 2.08 | 14.5 | 0.75 | 47.9 | Br 69%, Ni 29% |
| 124.8 | B1g | 0 | 0.0851 | 0.595 | 0.75 | 1.5 | Br 95% |
| 128.7 | A1g | 0.198 | 0.734 | 14.1 | 0.19 | 33.3 | Br 97% |
| 153.9 | B2g | 0 | 0.988 | 6.92 | 0.75 | 12.0 | Ni 66%, N 30% |
| 195.5 | A1g | 0.120 | 0.0810 | 5.98 | 0.04 | 7.0 | Ni 96% |
| 231.0 | Eg | 0 | 1.97 | 13.8 | 0.75 | 12.3 | N 57%, H 31%; shifts NH₂ groups |
| 490.8 | B1g | 0 | 0.663 | 4.64 | 0.75 | 1.4 | N 82%, H 17%; shifts NH₂ groups, stretching Ni–N |
| 499.7 | A1g | 1.86 | 0.619 | 87.8 | 0.02 | 25.0 | N 88%; shifts NH₂ groups, stretching Ni–N |
| 554.2 | B2g | 0 | 1.13 | 7.88 | 0.75 | 2.0 | N 59%, Ni 34%; shifts NH₂ groups, stretching Ni–N |
| 599.3 | Eg | 0 | 3.14 | 22.0 | 0.75 | 4.9 | H 75%, N 24%; turns NH₂ groups |
| 802.7 | Eg | 0 | 0.108 | 0.757 | 0.75 | 0.1 | H 99%; turns NH₂ groups |
| 898.8 | B1g | 0 | 15.8 | 111 | 0.75 | 14.8 | H 83%, N 17%; turns NH₂ groups |
| 1599.7 | B2g | 0 | 14.7 | 103 | 0.75 | 6.5 | H 93%; bends NH₂ groups |
| 1613.5 | A1g | 0.591 | 5.61 | 65.8 | 0.34 | 4.1 | H 93%; bends NH₂ groups |
| 3454.9 | B2g | 0 | 125 | 875 | 0.75 | 16.2 | H 96%; stretches N–H symmetrically |
| 3456.9 | A1g | 119 | 4.30 | 5405 | 0.00 | 100.0 | H 96%; stretches N–H symmetrically |
| 3518.8 | Eg | 0 | 482 | 3374 | 0.75 | 60.4 | H 92%; stretches N–H out of phase |

The Raman tensors are static ones, which hold for a laser well below the crystal's electronic transitions. On its k-mesh, r²SCAN+rVV10+U gives a gap of 2.25 eV and a smallest direct gap of 3.48 eV. The HSE06 run for the field gives a gap of 2.79 eV on its own mesh. The laser's 2.33 eV lies within the range of these gaps, so the light may be absorbed, and the scattering may be resonant or nearly so.

These gaps are only a guide to where absorption starts, since semilocal functionals tend to make gaps too small, a k-mesh can miss the band edges, and excitons are left out. The modes' frequencies and symmetries don't depend on the laser, but the strengths are those of scattering far from resonance, and a spectrum measured with this laser may have different ones.

A band gap doesn't give the energies of any transitions within the d shell of Ni, which can lie below it. One near the laser's energy could change the lines' strengths.

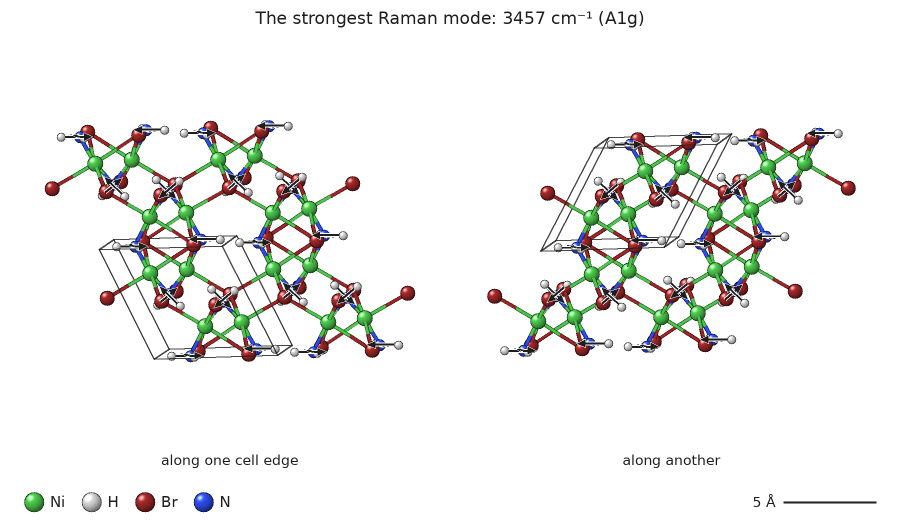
The strongest Raman mode of polymorph S53 of NiH2BrN, at 3457 cm⁻¹ (A1g). Its kinetic energy and motion: H 96%; stretches N–H symmetrically. The arrows give the atoms' displacements, much enlarged and seen along two edges of the cell. Those under 15% of the largest are left out.

With each line a Lorentzian of 6 cm⁻¹, an assumed width, the spectrum's peaks are as follows, in % of the tallest.

| cm⁻¹ | Height |
| --- | --- |
| 55 | 1.6 |
| 70 | 10.2 |
| 82 | 9.5 |
| 107 | 43.8 |
| 129 | 31.3 |
| 154 | 11.5 |
| 196 | 6.5 |
| 231 | 11.1 |
| 500 | 22.6 |
| 554 | 1.9 |
| 599 | 4.5 |
| 803 | 0.1 |
| 899 | 13.3 |
| 1600 | 6.0 |
| 1614 | 4.0 |
| 3457 | 100.0 |
| 3519 | 54.3 |

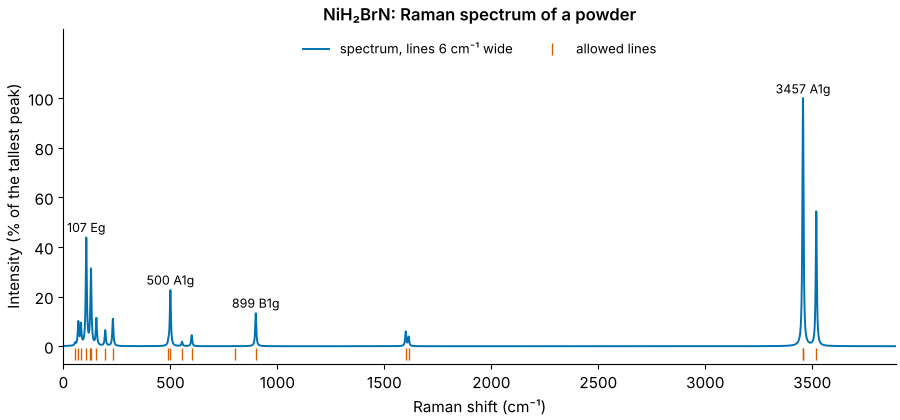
The Stokes Raman spectrum of a powder of polymorph S53 of NiH2BrN, for a laser at 532 nm and 300 K, with resonance left out, with an assumed width of 6 cm⁻¹. The ticks mark every real line that symmetry allows.

## Error bars

Strong modes were repeated from a mesh of 4×4×4, which returned:

| cm⁻¹ | Symmetry | Q | At +Q | At −Q |
| --- | --- | --- | --- | --- |
| 3456.9 | A1g | 0.0872 | 3.848714 3.848714 3.806621 0.000000 0.000000 0.000000 | 3.937891 3.937891 3.913513 0.000000 0.000000 0.000000 |
| 3518.8 | Eg | 0.0634 | 3.892299 3.892281 3.858339 -0.022604 0.017093 -0.000896 | 3.892299 3.892282 3.858340 0.022606 -0.017094 -0.000896 |

For the mode at 3457 cm⁻¹ (A1g), the tensor above, which is averaged over the symmetry, has a summed square of 361.2 Å⁴/amu. Times (8πQ/V)², with V = 255.45 Å³, that is 0.02655 for the change in ε∞. The repeat gives 0.02733, which differs by 3%, rounded up. For the mode at 3519 cm⁻¹ (Eg), the tensor above, which is averaged over the symmetry, has a summed square of 160.7 Å⁴/amu. Times (8πQ/V)², with V = 255.45 Å³, that is 0.006253 for the change in ε∞. The repeat gives 0.006423, which differs by 3%, rounded up. The areas are uncertain by about as much.

The error bars are numerical, and rounded up. They leave out the functional's own error, which is usually the larger, and all effects of temperature.

```
Our DFT code, HSE06 with spin, ε∞ of a frozen mode: 20 atoms (I4/mmm at rest), 3×3×3 k-points, 500 eV, 114 s (median of 54 runs) on one NVIDIA H100 GPU
Our DFT code, HSE06 with spin, ε∞ of a frozen mode, from a finer mesh: 20 atoms (I4/mmm at rest), 4×4×4 k-points, 500 eV, 139 s (median of 4 runs) on one NVIDIA H100 GPU
```

## Limits

The polarisability is the static one. Widths are assumed, and overtones and longitudinal lines are left out.
